# The search for the structures of CsRbTlCoCl6

The nominal charges in CsRbTlCoCl6 are Cs +1, Rb +1, Tl +1, Co +3 and Cl -1. A search relaxed 39570 starts, in cells of up to 60 atoms, and found 4084 distinct states, numbered from the lowest. These energies come from a learned interatomic potential, not from DFT, and are for static structures at zero pressure. They are in meV per atom above the lowest state. A structure is given by its space group, its conventional cell in Å and degrees, and one atom of each site, with its Wyckoff position and fractional coordinates. Wave vectors and meshes refer to the primitive cell that was calculated, which isn't always the one printed. An atom's neighbours are those within 1.2 times the distance of its nearest, with each distance scaled by the two atoms' covalent radii, and any within the sum of those radii.

## The course of the search

Of the states, 429 lie within 5 meV/atom of the lowest, 1109 within 10, 2595 within 25, 3534 within 50 and 4021 within 100. After the first search, 3 more lineages each began from starts of their own, and then all were merged. Before the merger the first search ended at +0.4 meV/atom, and the others at +0.1, +0.4 and +2.2. No start reached the lowest state directly: it came from changing or reordering another. Within 50 meV/atom of it, starts reached 3510 states, 2666 of them only once and 258 twice. By the Chao1 estimate about 13716 more in that range were missed.

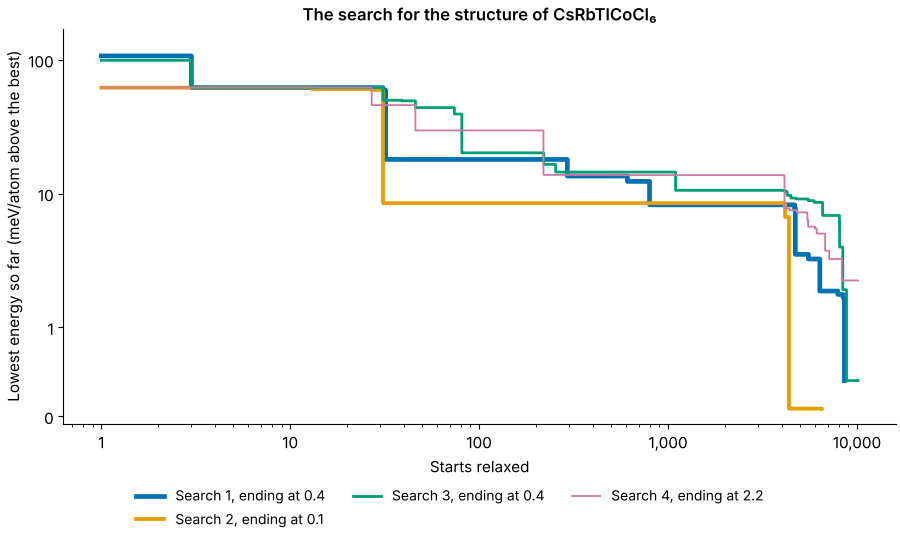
The lowest energy against the number of starts in 4 independent searches, which ended at 0.4, 0.1, 0.4 and 2.2 meV/atom above the lowest state. The first search's last step came from reordering its atoms. They were then merged, and 3,960 more starts, not shown, lowered it by 0.1 meV/atom. The energy axis is linear up to 1 meV/atom and logarithmic above.

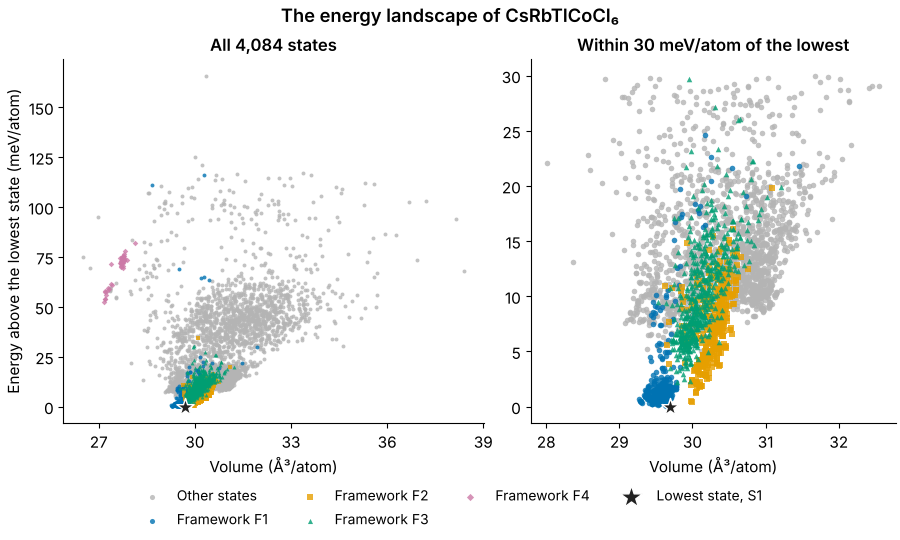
The energy and volume of the 4,084 states that the search relaxed fully, of which 2,698 lie within 30 meV/atom of the lowest. The lowest, S1, has space group P-1 and 29.69 Å³/atom. Only the lower starts were followed to the end, so high states are under-counted. A framework's colour marks any state that loosely matches its geometry, in a cell of any size.

## The low-lying structures

S1, with 40 atoms in the cell that was calculated:
P-1; a 10.477, b 11.648, c 12.152, α 115.9, β 101.5, γ 106.3
Cs 2i 0.560 0.769 0.212
Cs 2i 0.369 0.562 0.633
Rb 2i 0.256 0.997 0.251
Rb 2i 0.937 0.233 0.285
Tl 2i 0.872 0.587 0.108
Tl 1b 0.000 0.000 0.500
Tl 1d 0.500 0.000 0.000
Co 2i 0.753 0.284 0.611
Co 2i 0.764 0.735 0.894
Cl 2i 0.728 0.695 0.688
Cl 2i 0.599 0.582 0.916
Cl 2i 0.738 0.943 0.995
Cl 2i 0.804 0.334 0.824
Cl 2i 0.929 0.931 0.263
Cl 2i 0.768 0.068 0.513
Cl 2i 0.979 0.736 0.968
Cl 2i 0.582 0.085 0.240
Cl 2i 0.839 0.756 0.427
Cl 2i 0.086 0.574 0.423
Cl 2i 0.469 0.730 0.460
Cl 2i 0.337 0.759 0.941
Cs has 9 Cl at 3.39–4.04 Å; Rb has 8 or 9 Cl at 3.26–3.74 Å; Tl has 6 Cl at 2.49–3.64 Å (uncounted ones from 3.72); Co has 4 Cl at 2.25–2.33 Å.
Volume 29.69 Å³/atom. Energy 0.0 meV/atom.
By those neighbours, the Cs polyhedra share corners, edges and faces with one another and form sheets; the Rb polyhedra share corners and edges with one another and form sheets; the Tl polyhedra share edges with one another and form isolated groups and chains; no two Co share an anion. All the bonds between cations and anions together form a three-dimensional network.

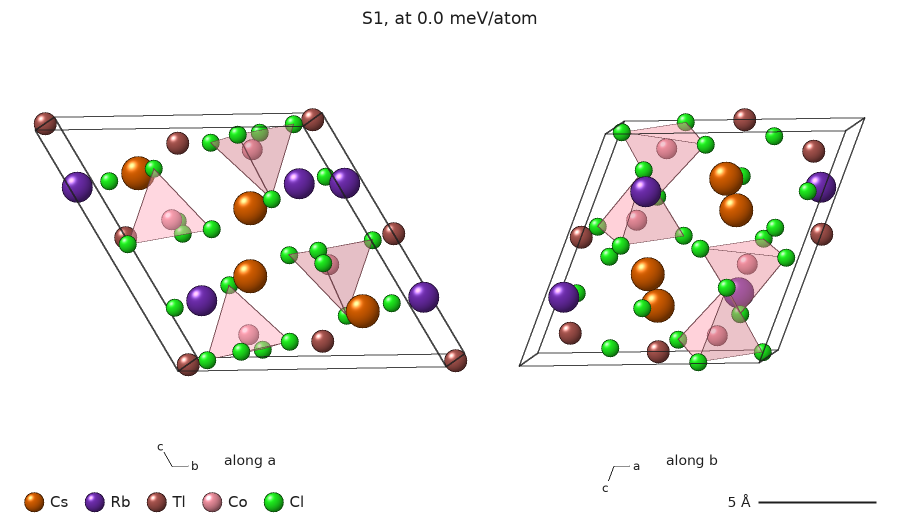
S1, at 0.0 meV/atom, seen along a (left) and along b (right), with its conventional cell outlined. Polyhedra are drawn round Co, and the bonds of Cs, Rb and Tl are left out.

S2, with 40 atoms in the cell that was calculated:
P-1; a 10.440, b 11.823, c 12.126, α 106.0, β 111.9, γ 107.7
Cs 2i 0.657 0.441 0.211
Cs 2i 0.277 0.065 0.630
Rb 2i 0.995 0.254 0.252
Rb 2i 0.343 0.054 0.284
Tl 2i 0.243 0.515 0.104
Tl 1h 0.500 0.500 0.500
Tl 1d 0.500 0.000 0.000
Co 2i 0.852 0.331 0.616
Co 2i 0.135 0.156 0.889
Cl 2i 0.965 0.989 0.682
Cl 2i 0.326 0.330 0.910
Cl 2i 0.257 0.052 0.992
Cl 2i 0.016 0.494 0.829
Cl 2i 0.335 0.331 0.262
Cl 2i 0.743 0.445 0.515
Cl 2i 0.993 0.227 0.964
Cl 2i 0.656 0.157 0.241
Cl 2i 0.597 0.669 0.428
Cl 2i 0.346 0.842 0.412
Cl 2i 0.999 0.726 0.457
Cl 2i 0.611 0.180 0.942
Cs has 9 Cl at 3.39–4.01 Å; Rb has 8 or 9 Cl at 3.29–3.77 Å; Tl has 5 or 6 Cl at 2.49–3.39 Å; Co has 4 Cl at 2.24–2.33 Å.
Volume 29.69 Å³/atom. Energy +0.1 meV/atom.
By those neighbours, the Cs polyhedra share corners and edges with one another and form a three-dimensional network; the Rb polyhedra share corners and edges with one another and form sheets; the Tl polyhedra share corners and edges with one another and form isolated groups and chains; no two Co share an anion. All the bonds between cations and anions together form a three-dimensional network.

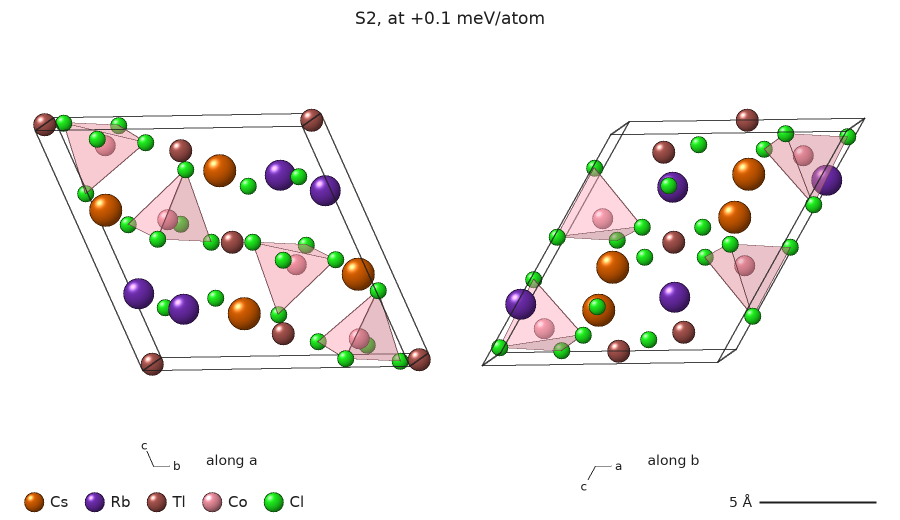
S2, at +0.1 meV/atom, seen along a (left) and along b (right), with its conventional cell outlined. Polyhedra are drawn round Co, and the bonds of Cs, Rb and Tl are left out.

S3, with 20 atoms in the cell that was calculated:
P1; a 7.212, b 8.695, c 9.569, α 91.4, β 91.3, γ 98.7
Cs 0.109 0.373 0.268
Cs 0.513 0.429 0.930
Rb 0.520 0.749 0.474
Rb 0.023 0.085 0.694
Tl 0.886 0.841 0.122
Tl 0.018 0.590 0.697
Co 0.409 0.935 0.983
Co 0.608 0.226 0.424
Cl 0.813 0.056 0.376
Cl 0.613 0.429 0.281
Cl 0.739 0.341 0.633
Cl 0.195 0.098 0.022
Cl 0.262 0.432 0.617
Cl 0.418 0.745 0.137
Cl 0.308 0.825 0.766
Cl 0.328 0.079 0.438
Cl 0.777 0.751 0.777
Cl 0.010 0.703 0.460
Cl 0.695 0.081 0.974
Cl 0.021 0.479 0.935
Cs has 9 Cl at 3.41–3.89 Å; Rb has 9 Cl at 3.29–3.94 Å; Tl has 6 Cl at 2.50–3.61 Å; Co has 4 Cl at 2.23–2.33 Å.
Volume 29.64 Å³/atom. Energy +0.1 meV/atom.
By those neighbours, the Cs polyhedra share corners, edges and faces with one another and form sheets; the Rb polyhedra share corners and faces with one another and form sheets; the Tl polyhedra share corners with one another and form chains; no two Co share an anion. All the bonds between cations and anions together form a three-dimensional network.

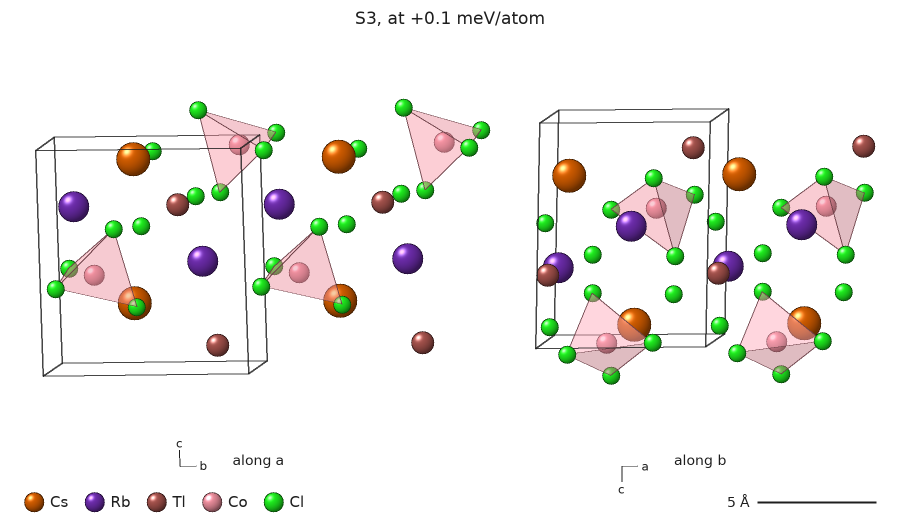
S3, at +0.1 meV/atom, seen along a (left) and along b (right), with its conventional cell outlined. Polyhedra are drawn round Co, and the bonds of Cs, Rb and Tl are left out.

S4, with 40 atoms in the cell that was calculated:
P1; a 10.440, b 11.824, c 12.110, α 115.5, β 101.0, γ 108.1
Cs 0.602 0.467 0.347
Cs 0.991 0.928 0.426
Cs 0.397 0.269 0.766
Cs 0.707 0.134 0.509
Rb 0.303 0.702 0.393
Rb 0.105 0.474 0.855
Rb 0.793 0.697 0.882
Rb 0.495 0.929 0.921
Tl 0.905 0.282 0.239
Tl 0.186 0.113 0.032
Tl 0.053 0.702 0.641
Tl 0.543 0.698 0.135
Co 0.815 0.986 0.758
Co 0.795 0.424 0.022
Co 0.300 0.969 0.246
Co 0.285 0.420 0.524
Cl 0.761 0.387 0.817
Cl 0.624 0.267 0.041
Cl 0.773 0.630 0.123
Cl 0.854 0.027 0.967
Cl 0.974 0.618 0.398
Cl 0.466 0.114 0.214
Cl 0.827 0.775 0.651
Cl 0.013 0.433 0.101
Cl 0.625 0.779 0.375
Cl 0.878 0.467 0.581
Cl 0.081 0.963 0.173
Cl 0.226 0.939 0.704
Cl 0.234 0.368 0.310
Cl 0.112 0.279 0.554
Cl 0.283 0.637 0.629
Cl 0.347 0.017 0.456
Cl 0.461 0.622 0.895
Cl 0.991 0.139 0.741
Cl 0.308 0.756 0.146
Cl 0.506 0.434 0.595
Cl 0.134 0.781 0.882
Cl 0.374 0.458 0.074
Cl 0.592 0.968 0.682
Cl 0.714 0.936 0.193
Cs has 9 Cl at 3.40–3.94 Å; Rb has 8 or 9 Cl at 3.26–3.95 Å (uncounted ones from 4.02); Tl has 5 or 6 Cl at 2.48–3.34 Å; Co has 4 Cl at 2.24–2.33 Å.
Volume 29.66 Å³/atom. Energy +0.1 meV/atom.
By those neighbours, the Cs polyhedra share corners, edges and faces with one another and form a three-dimensional network; the Rb polyhedra share corners, edges and faces with one another and form sheets; the Tl polyhedra share corners and edges with one another and form isolated groups and chains; no two Co share an anion. All the bonds between cations and anions together form a three-dimensional network.

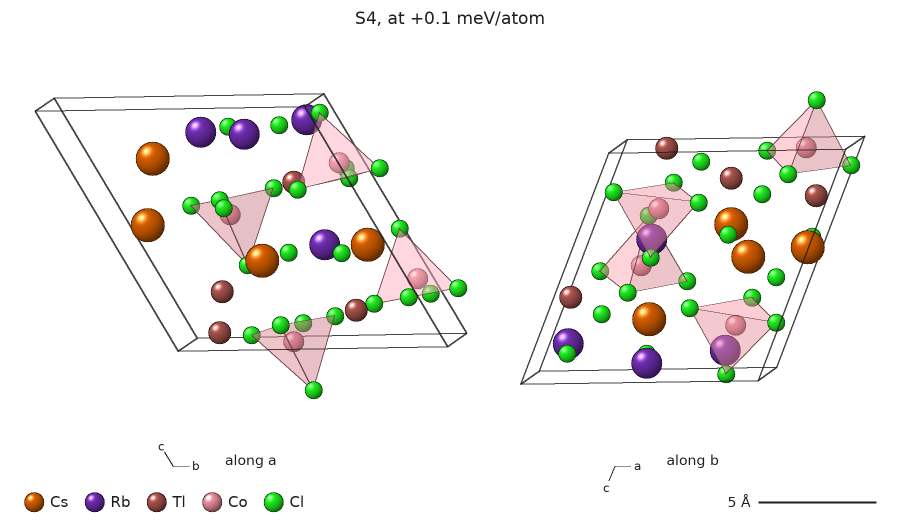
S4, at +0.1 meV/atom, seen along a (left) and along b (right), with its conventional cell outlined. Polyhedra are drawn round Co, and the bonds of Cs, Rb and Tl are left out.

S5, with 60 atoms in the cell that was calculated:
P1; a 7.215, b 13.093, c 19.643, α 76.0, β 81.7, γ 85.2
Cs 0.118 0.054 0.784
Cs 0.514 0.481 0.546
Cs 0.107 0.726 0.453
Cs 0.524 0.400 0.931
Cs 0.105 0.389 0.121
Cs 0.509 0.812 0.881
Rb 0.520 0.070 0.591
Rb 0.027 0.434 0.742
Rb 0.514 0.734 0.260
Rb 0.022 0.103 0.407
Rb 0.519 0.144 0.217
Rb 0.005 0.771 0.072
Tl 0.885 0.805 0.678
Tl 0.018 0.271 0.570
Tl 0.893 0.466 0.344
Tl 0.012 0.937 0.238
Tl 0.883 0.132 0.015
Tl 0.015 0.605 0.905
Co 0.416 0.341 0.359
Co 0.616 0.207 0.782
Co 0.407 0.007 0.031
Co 0.605 0.878 0.449
Co 0.405 0.681 0.693
Co 0.602 0.538 0.120
Cl 0.822 0.227 0.855
Cl 0.620 0.044 0.762
Cl 0.742 0.311 0.674
Cl 0.196 0.986 0.960
Cl 0.263 0.271 0.649
Cl 0.411 0.848 0.706
Cl 0.308 0.238 0.468
Cl 0.334 0.264 0.826
Cl 0.776 0.271 0.490
Cl 0.011 0.076 0.611
Cl 0.691 0.626 0.648
Cl 0.023 0.467 0.526
Cl 0.809 0.902 0.522
Cl 0.609 0.715 0.430
Cl 0.734 0.980 0.341
Cl 0.191 0.650 0.627
Cl 0.263 0.941 0.314
Cl 0.429 0.508 0.371
Cl 0.294 0.896 0.137
Cl 0.325 0.935 0.494
Cl 0.763 0.937 0.160
Cl 0.004 0.742 0.281
Cl 0.701 0.286 0.314
Cl 0.014 0.132 0.193
Cl 0.809 0.569 0.190
Cl 0.611 0.371 0.108
Cl 0.726 0.634 0.009
Cl 0.207 0.310 0.291
Cl 0.250 0.606 0.986
Cl 0.424 0.168 0.050
Cl 0.306 0.576 0.803
Cl 0.321 0.599 0.162
Cl 0.782 0.607 0.821
Cl 0.012 0.408 0.944
Cl 0.691 0.953 0.984
Cl 0.013 0.801 0.866
Cs has 9 Cl at 3.39–4.02 Å; Rb has 9 Cl at 3.28–3.96 Å (uncounted ones from 4.04); Tl has 5 or 6 Cl at 2.49–3.65 Å (uncounted ones from 3.69); Co has 4 Cl at 2.23–2.33 Å.
Volume 29.66 Å³/atom. Energy +0.1 meV/atom.
By those neighbours, the Cs polyhedra share corners, edges and faces with one another and form sheets; the Rb polyhedra share corners, edges and faces with one another and form chains; the Tl polyhedra share corners with one another and form isolated groups; no two Co share an anion. All the bonds between cations and anions together form a three-dimensional network.

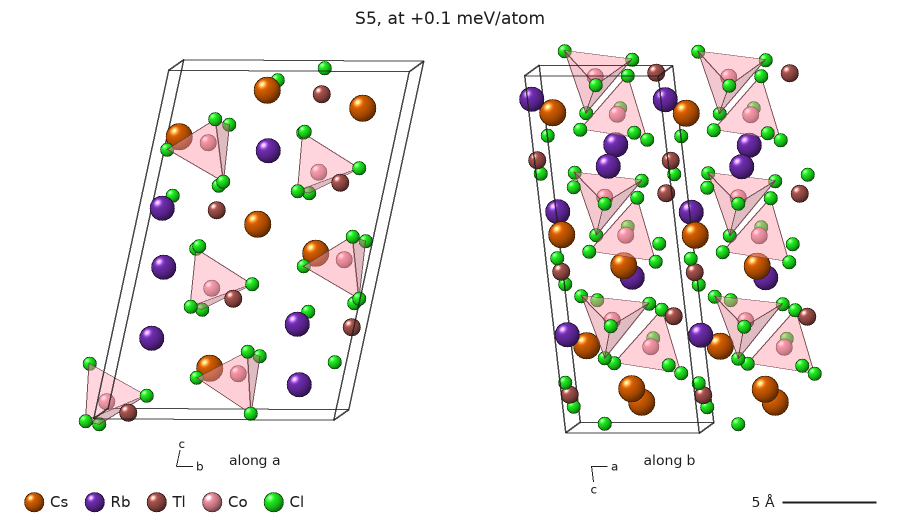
S5, at +0.1 meV/atom, seen along a (left) and along b (right), with its conventional cell outlined. Polyhedra are drawn round Co, and the bonds of Cs, Rb and Tl are left out.

S6, with 40 atoms in the cell that was calculated:
P1; a 10.490, b 11.569, c 12.132, α 115.6, β 101.7, γ 105.9
Cs 0.594 0.462 0.343
Cs 0.967 0.928 0.421
Cs 0.405 0.260 0.766
Cs 0.666 0.134 0.500
Rb 0.285 0.695 0.386
Rb 0.096 0.466 0.850
Rb 0.779 0.695 0.880
Rb 0.473 0.926 0.917
Tl 0.906 0.274 0.241
Tl 0.155 0.113 0.020
Tl 0.037 0.697 0.636
Tl 0.526 0.694 0.130
Co 0.782 0.979 0.746
Co 0.793 0.422 0.025
Co 0.268 0.962 0.234
Co 0.286 0.419 0.527
Cl 0.761 0.386 0.821
Cl 0.630 0.267 0.047
Cl 0.760 0.628 0.122
Cl 0.825 0.021 0.955
Cl 0.961 0.615 0.395
Cl 0.427 0.106 0.199
Cl 0.805 0.767 0.644
Cl 0.009 0.425 0.101
Cl 0.604 0.775 0.369
Cl 0.876 0.457 0.574
Cl 0.052 0.962 0.163
Cl 0.197 0.939 0.701
Cl 0.232 0.366 0.313
Cl 0.126 0.280 0.564
Cl 0.273 0.636 0.626
Cl 0.314 0.009 0.443
Cl 0.449 0.617 0.892
Cl 0.947 0.129 0.723
Cl 0.288 0.749 0.138
Cl 0.507 0.428 0.594
Cl 0.113 0.775 0.875
Cl 0.367 0.450 0.069
Cl 0.560 0.966 0.674
Cl 0.687 0.935 0.188
Cs has 9 Cl at 3.37–4.02 Å; Rb has 8 or 9 Cl at 3.24–3.60 Å; Tl has 6 or 7 Cl at 2.49–3.70 Å (uncounted ones from 3.79); Co has 4 Cl at 2.25–2.33 Å.
Volume 29.63 Å³/atom. Energy +0.1 meV/atom.
By those neighbours, the Cs polyhedra share corners, edges and faces with one another and form a three-dimensional network; the Rb polyhedra share corners and edges with one another and form sheets; the Tl polyhedra share corners and edges with one another and form sheets; no two Co share an anion. All the bonds between cations and anions together form a three-dimensional network.

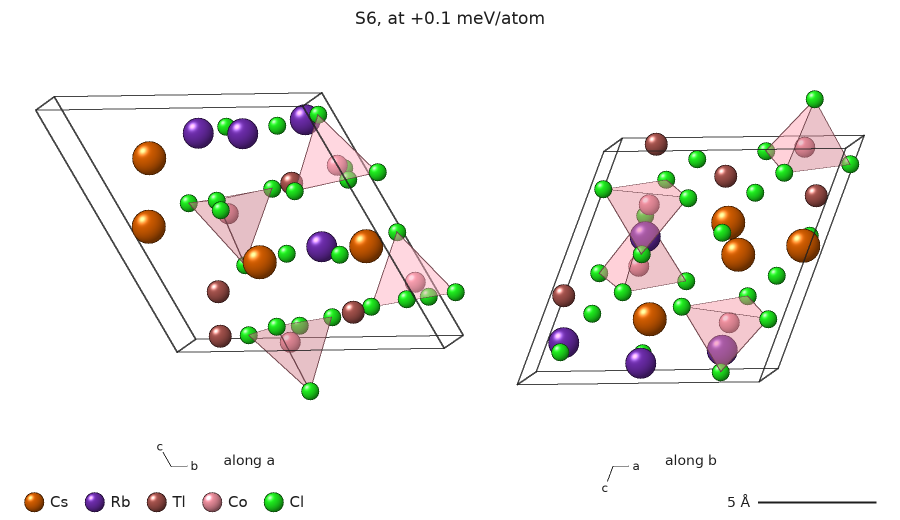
S6, at +0.1 meV/atom, seen along a (left) and along b (right), with its conventional cell outlined. Polyhedra are drawn round Co, and the bonds of Cs, Rb and Tl are left out.

S7, with 40 atoms in the cell that was calculated:
P1; a 10.441, b 11.829, c 12.113, α 115.6, β 101.0, γ 108.1
Cs 0.888 0.262 0.270
Cs 0.097 0.461 0.848
Cs 0.383 0.258 0.770
Cs 0.486 0.921 0.927
Rb 0.596 0.464 0.355
Rb 0.289 0.686 0.385
Rb 0.986 0.918 0.419
Rb 0.789 0.685 0.884
Tl 0.682 0.109 0.538
Tl 0.035 0.689 0.637
Tl 0.188 0.112 0.042
Tl 0.546 0.692 0.143
Co 0.309 0.974 0.260
Co 0.788 0.416 0.028
Co 0.805 0.966 0.752
Co 0.286 0.409 0.521
Cl 0.739 0.364 0.814
Cl 0.613 0.273 0.054
Cl 0.778 0.630 0.128
Cl 0.856 0.014 0.962
Cl 0.954 0.614 0.398
Cl 0.476 0.127 0.236
Cl 0.803 0.750 0.646
Cl 0.008 0.429 0.101
Cl 0.628 0.772 0.384
Cl 0.374 0.456 0.085
Cl 0.087 0.962 0.183
Cl 0.209 0.925 0.697
Cl 0.248 0.368 0.312
Cl 0.109 0.255 0.537
Cl 0.263 0.617 0.623
Cl 0.345 0.010 0.465
Cl 0.467 0.613 0.903
Cl 0.967 0.108 0.713
Cl 0.318 0.762 0.151
Cl 0.507 0.427 0.599
Cl 0.118 0.774 0.880
Cl 0.866 0.450 0.578
Cl 0.585 0.960 0.681
Cl 0.717 0.932 0.207
Cs has 9 Cl at 3.39–3.97 Å; Rb has 8 or 9 Cl at 3.28–3.95 Å (uncounted ones from 3.97); Tl has 5 or 6 Cl at 2.50–3.38 Å; Co has 4 Cl at 2.23–2.33 Å.
Volume 29.66 Å³/atom. Energy +0.2 meV/atom.
By those neighbours, the Cs polyhedra share corners, edges and faces with one another and form a three-dimensional network; the Rb polyhedra share corners, edges and faces with one another and form sheets; the Tl polyhedra share corners with one another and form isolated groups; no two Co share an anion. All the bonds between cations and anions together form a three-dimensional network.

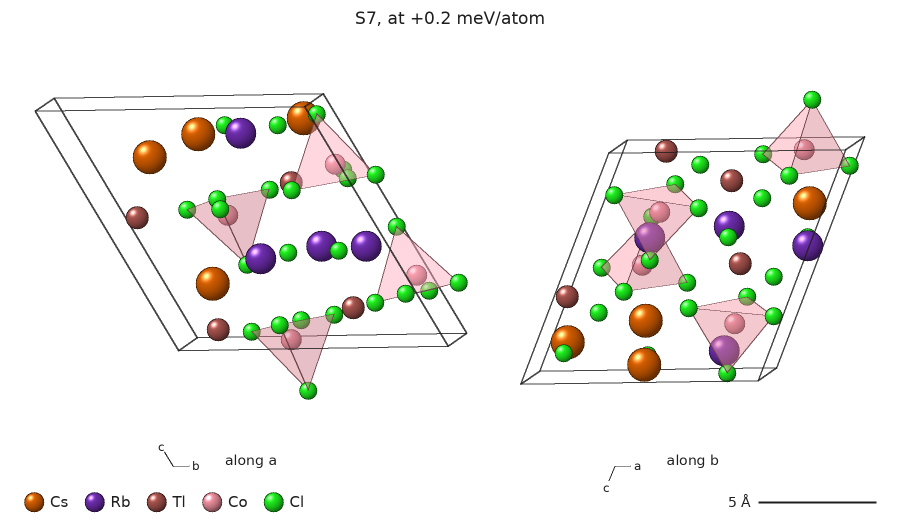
S7, at +0.2 meV/atom, seen along a (left) and along b (right), with its conventional cell outlined. Polyhedra are drawn round Co, and the bonds of Cs, Rb and Tl are left out.

S8, with 40 atoms in the cell that was calculated:
P1; a 10.391, b 11.838, c 12.063, α 105.8, β 111.0, γ 108.6
Cs 0.379 0.004 0.266
Cs 0.822 0.396 0.518
Cs 0.386 0.512 0.769
Cs 0.443 0.009 0.928
Rb 0.763 0.896 0.358
Rb 0.098 0.704 0.392
Rb 0.441 0.506 0.424
Rb 0.100 0.198 0.885
Tl 0.603 0.953 0.640
Tl 0.783 0.420 0.877
Tl 0.853 0.933 0.040
Tl 0.600 0.454 0.140
Co 0.960 0.292 0.257
Co 0.243 0.611 0.032
Co 0.948 0.784 0.755
Co 0.242 0.116 0.522
Cl 0.071 0.447 0.824
Cl 0.444 0.783 0.056
Cl 0.354 0.499 0.130
Cl 0.108 0.948 0.965
Cl 0.443 0.784 0.402
Cl 0.766 0.119 0.241
Cl 0.842 0.895 0.649
Cl 0.092 0.670 0.103
Cl 0.754 0.615 0.379
Cl 0.717 0.633 0.079
Cl 0.100 0.221 0.178
Cl 0.499 0.782 0.711
Cl 0.067 0.950 0.313
Cl 0.441 0.283 0.538
Cl 0.358 0.006 0.622
Cl 0.133 0.460 0.461
Cl 0.447 0.294 0.901
Cl 0.750 0.610 0.732
Cl 0.841 0.396 0.151
Cl 0.099 0.178 0.600
Cl 0.764 0.122 0.877
Cl 0.713 0.121 0.569
Cl 0.099 0.727 0.682
Cl 0.491 0.276 0.204
Cs has 9 Cl at 3.38–3.97 Å; Rb has 8 or 9 Cl at 3.28–3.75 Å; Tl has 6 or 7 Cl at 2.49–3.61 Å; Co has 4 Cl at 2.24–2.33 Å.
Volume 29.53 Å³/atom. Energy +0.2 meV/atom.
By those neighbours, the Cs polyhedra share corners, edges and faces with one another and form a three-dimensional network; the Rb polyhedra share corners and edges with one another and form sheets; the Tl polyhedra share corners and faces with one another and form chains; no two Co share an anion. All the bonds between cations and anions together form a three-dimensional network.

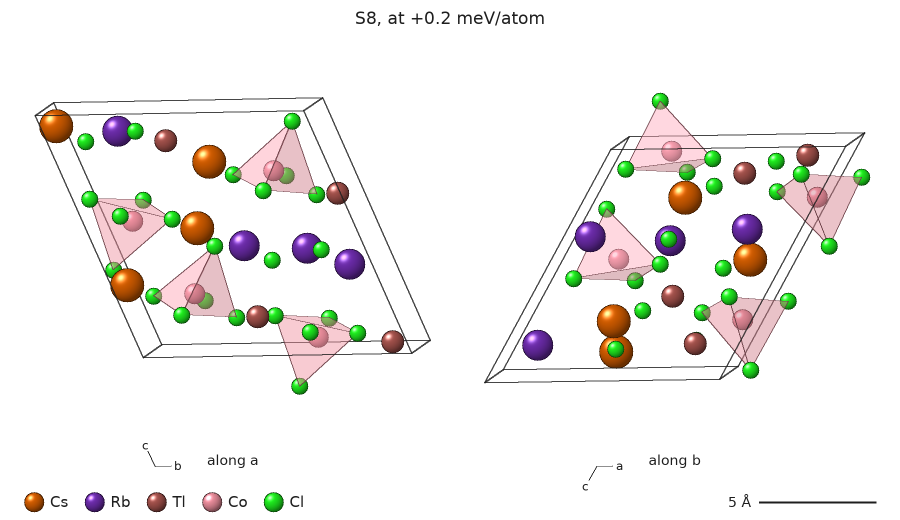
S8, at +0.2 meV/atom, seen along a (left) and along b (right), with its conventional cell outlined. Polyhedra are drawn round Co, and the bonds of Cs, Rb and Tl are left out.

S9, with 40 atoms in the cell that was calculated:
P1; a 9.555, b 10.462, c 12.128, α 78.7, β 89.8, γ 86.5
Cs 0.935 0.507 0.048
Cs 0.469 0.856 0.396
Cs 0.266 0.249 0.377
Cs 0.134 0.602 0.572
Rb 0.472 0.353 0.890
Rb 0.705 0.927 0.970
Rb 0.695 0.434 0.475
Rb 0.926 0.005 0.557
Tl 0.285 0.759 0.907
Tl 0.118 0.109 0.036
Tl 0.701 0.684 0.724
Tl 0.701 0.177 0.219
Co 0.973 0.289 0.747
Co 0.431 0.568 0.193
Co 0.980 0.796 0.252
Co 0.417 0.066 0.699
Cl 0.381 0.548 0.378
Cl 0.287 0.479 0.084
Cl 0.641 0.442 0.202
Cl 0.036 0.823 0.065
Cl 0.464 0.631 0.666
Cl 0.131 0.379 0.844
Cl 0.616 0.641 0.923
Cl 0.437 0.783 0.123
Cl 0.774 0.218 0.017
Cl 0.767 0.418 0.748
Cl 0.965 0.581 0.316
Cl 0.940 0.732 0.785
Cl 0.377 0.045 0.888
Cl 0.266 0.969 0.605
Cl 0.632 0.947 0.699
Cl 0.007 0.305 0.560
Cl 0.630 0.141 0.421
Cl 0.117 0.891 0.360
Cl 0.764 0.914 0.240
Cl 0.433 0.280 0.631
Cl 0.783 0.723 0.525
Cl 0.458 0.136 0.162
Cl 0.969 0.075 0.820
Cl 0.944 0.220 0.270
Cs has 8 or 9 Cl at 3.38–3.89 Å; Rb has 8 or 9 Cl at 3.28–3.92 Å (uncounted ones from 3.98); Tl has 6 or 7 Cl at 2.50–3.67 Å; Co has 4 Cl at 2.24–2.33 Å.
Volume 29.67 Å³/atom. Energy +0.2 meV/atom.
By those neighbours, the Cs polyhedra share corners, edges and faces with one another and form a three-dimensional network; the Rb polyhedra share corners, edges and faces with one another and form chains; the Tl polyhedra share corners and edges with one another and form chains; no two Co share an anion. All the bonds between cations and anions together form a three-dimensional network.

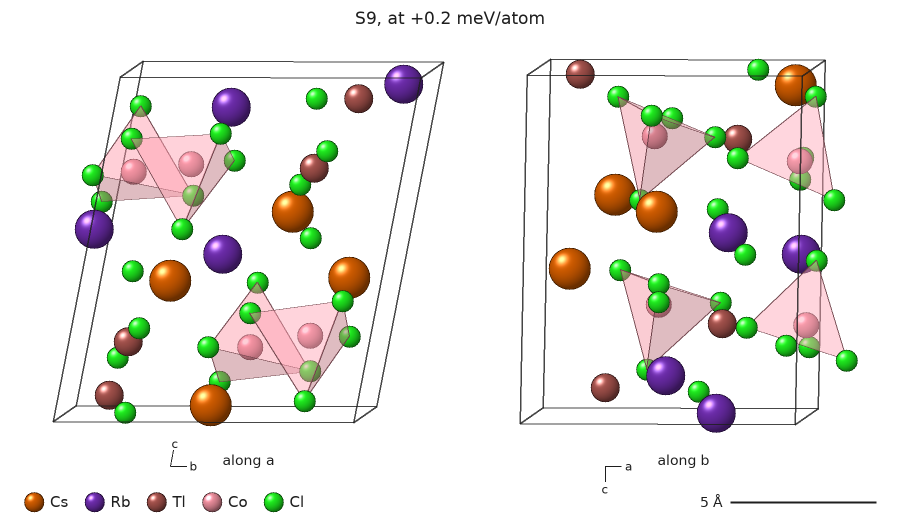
S9, at +0.2 meV/atom, seen along a (left) and along b (right), with its conventional cell outlined. Polyhedra are drawn round Co, and the bonds of Cs, Rb and Tl are left out.

S10, with 40 atoms in the cell that was calculated:
P1; a 10.490, b 11.485, c 12.140, α 115.7, β 101.9, γ 105.6
Cs 0.595 0.463 0.345
Cs 0.155 0.128 0.999
Cs 0.414 0.259 0.765
Cs 0.655 0.135 0.498
Rb 0.968 0.930 0.417
Rb 0.099 0.462 0.847
Rb 0.782 0.699 0.884
Rb 0.470 0.928 0.920
Tl 0.909 0.269 0.241
Tl 0.288 0.698 0.388
Tl 0.039 0.695 0.632
Tl 0.532 0.700 0.134
Co 0.769 0.971 0.738
Co 0.799 0.426 0.029
Co 0.261 0.960 0.232
Co 0.290 0.419 0.530
Cl 0.768 0.389 0.825
Cl 0.632 0.270 0.049
Cl 0.767 0.634 0.128
Cl 0.805 0.015 0.947
Cl 0.966 0.625 0.396
Cl 0.427 0.106 0.204
Cl 0.804 0.763 0.646
Cl 0.014 0.423 0.101
Cl 0.610 0.780 0.372
Cl 0.880 0.449 0.561
Cl 0.045 0.957 0.165
Cl 0.197 0.941 0.701
Cl 0.236 0.371 0.320
Cl 0.132 0.274 0.565
Cl 0.276 0.637 0.628
Cl 0.301 0.000 0.440
Cl 0.455 0.621 0.895
Cl 0.935 0.118 0.711
Cl 0.290 0.749 0.139
Cl 0.511 0.427 0.596
Cl 0.111 0.766 0.869
Cl 0.374 0.453 0.068
Cl 0.549 0.963 0.667
Cl 0.693 0.943 0.195
Cs has 9 Cl at 3.36–3.88 Å; Rb has 8 or 9 Cl at 3.26–3.70 Å; Tl has 6 to 8 Cl at 2.49–3.64 Å; Co has 4 Cl at 2.24–2.33 Å.
Volume 29.45 Å³/atom. Energy +0.2 meV/atom.
By those neighbours, the Cs polyhedra share corners, edges and faces with one another and form a three-dimensional network; the Rb polyhedra share corners and edges with one another and form a three-dimensional network; the Tl polyhedra share corners, edges and faces with one another and form chains; no two Co share an anion. All the bonds between cations and anions together form a three-dimensional network.

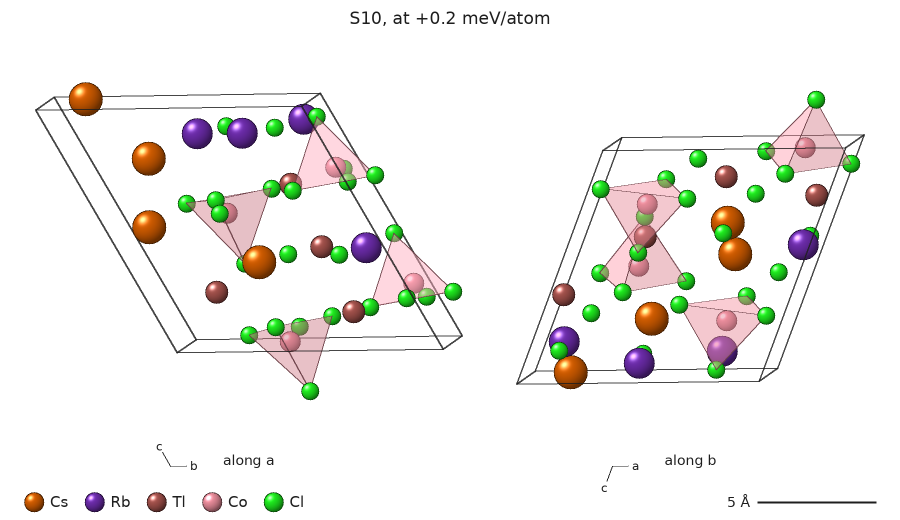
S10, at +0.2 meV/atom, seen along a (left) and along b (right), with its conventional cell outlined. Polyhedra are drawn round Co, and the bonds of Cs, Rb and Tl are left out.

S11, with 40 atoms in the cell that was calculated:
P1; a 10.501, b 11.464, c 12.137, α 115.7, β 102.0, γ 105.5
Cs 0.912 0.260 0.274
Cs 0.649 0.129 0.506
Cs 0.412 0.252 0.773
Cs 0.470 0.927 0.927
Rb 0.595 0.461 0.353
Rb 0.966 0.925 0.424
Rb 0.097 0.457 0.853
Rb 0.780 0.694 0.887
Tl 0.280 0.687 0.385
Tl 0.029 0.694 0.640
Tl 0.158 0.122 0.030
Tl 0.531 0.687 0.138
Co 0.266 0.962 0.242
Co 0.805 0.428 0.041
Co 0.775 0.969 0.739
Co 0.297 0.417 0.533
Cl 0.765 0.384 0.833
Cl 0.640 0.283 0.070
Cl 0.773 0.638 0.134
Cl 0.830 0.020 0.951
Cl 0.957 0.622 0.403
Cl 0.431 0.117 0.223
Cl 0.791 0.751 0.642
Cl 0.023 0.434 0.110
Cl 0.607 0.766 0.376
Cl 0.371 0.442 0.075
Cl 0.052 0.967 0.172
Cl 0.185 0.941 0.711
Cl 0.260 0.376 0.324
Cl 0.131 0.270 0.559
Cl 0.263 0.626 0.625
Cl 0.296 0.994 0.446
Cl 0.453 0.609 0.900
Cl 0.932 0.113 0.704
Cl 0.295 0.752 0.143
Cl 0.515 0.423 0.602
Cl 0.103 0.764 0.876
Cl 0.871 0.447 0.572
Cl 0.553 0.959 0.673
Cl 0.689 0.935 0.202
Cs has 9 Cl at 3.36–3.85 Å; Rb has 8 or 9 Cl at 3.26–3.67 Å; Tl has 6 to 8 Cl at 2.48–3.63 Å; Co has 4 Cl at 2.24–2.33 Å.
Volume 29.44 Å³/atom. Energy +0.2 meV/atom.
By those neighbours, the Cs polyhedra share corners, edges and faces with one another and form a three-dimensional network; the Rb polyhedra share corners and edges with one another and form a three-dimensional network; the Tl polyhedra share corners and edges with one another and form chains; no two Co share an anion. All the bonds between cations and anions together form a three-dimensional network.

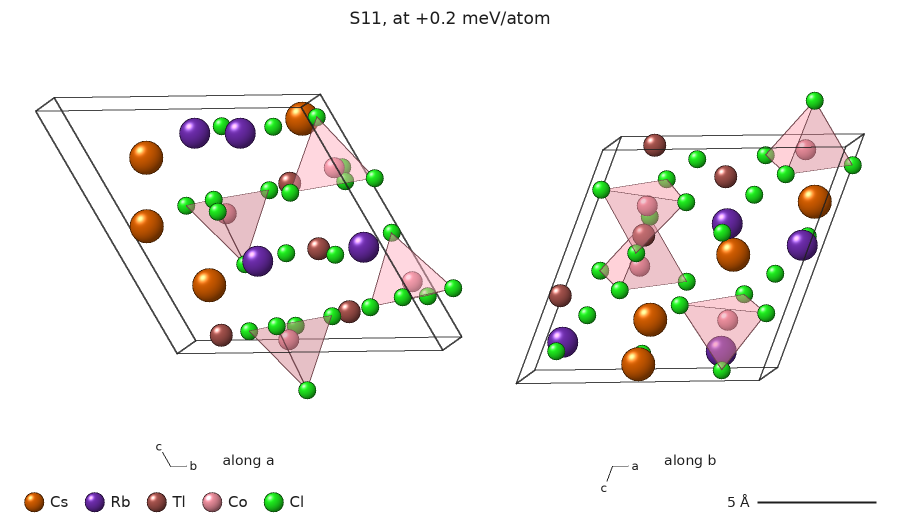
S11, at +0.2 meV/atom, seen along a (left) and along b (right), with its conventional cell outlined. Polyhedra are drawn round Co, and the bonds of Cs, Rb and Tl are left out.

S12, with 60 atoms in the cell that was calculated:
P1; a 7.214, b 13.055, c 19.648, α 76.0, β 81.5, γ 85.0
Cs 0.108 0.054 0.789
Cs 0.507 0.478 0.548
Cs 0.106 0.721 0.454
Cs 0.507 0.144 0.214
Cs 0.120 0.394 0.119
Cs 0.928 0.148 0.018
Rb 0.516 0.064 0.595
Rb 0.012 0.437 0.735
Rb 0.515 0.732 0.259
Rb 0.018 0.100 0.409
Rb 0.513 0.401 0.925
Rb 0.026 0.768 0.073
Tl 0.879 0.802 0.684
Tl 0.011 0.266 0.573
Tl 0.879 0.467 0.347
Tl 0.014 0.934 0.240
Tl 0.544 0.817 0.884
Tl 0.020 0.606 0.901
Co 0.403 0.342 0.362
Co 0.602 0.206 0.785
Co 0.429 0.000 0.026
Co 0.606 0.873 0.451
Co 0.408 0.678 0.695
Co 0.614 0.541 0.114
Cl 0.807 0.239 0.853
Cl 0.613 0.038 0.770
Cl 0.727 0.304 0.674
Cl 0.231 0.964 0.956
Cl 0.256 0.265 0.651
Cl 0.423 0.841 0.713
Cl 0.303 0.234 0.471
Cl 0.319 0.264 0.828
Cl 0.773 0.267 0.491
Cl 0.004 0.070 0.614
Cl 0.693 0.622 0.649
Cl 0.015 0.463 0.531
Cl 0.808 0.898 0.524
Cl 0.612 0.710 0.430
Cl 0.736 0.975 0.342
Cl 0.196 0.654 0.626
Cl 0.258 0.934 0.317
Cl 0.411 0.509 0.374
Cl 0.306 0.904 0.136
Cl 0.325 0.932 0.495
Cl 0.774 0.933 0.160
Cl 0.013 0.737 0.280
Cl 0.689 0.288 0.316
Cl 0.017 0.132 0.196
Cl 0.813 0.565 0.189
Cl 0.621 0.376 0.095
Cl 0.740 0.644 0.007
Cl 0.190 0.315 0.295
Cl 0.268 0.612 0.976
Cl 0.418 0.170 0.037
Cl 0.300 0.564 0.801
Cl 0.332 0.598 0.159
Cl 0.769 0.599 0.826
Cl 0.019 0.409 0.948
Cl 0.713 0.942 0.981
Cl 0.007 0.801 0.854
Cs has 9 Cl at 3.34–4.01 Å; Rb has 8 or 9 Cl at 3.27–3.94 Å (uncounted ones from 3.94); Tl has 6 to 8 Cl at 2.49–3.61 Å; Co has 4 Cl at 2.23–2.33 Å.
Volume 29.55 Å³/atom. Energy +0.2 meV/atom.
By those neighbours, the Cs polyhedra share corners, edges and faces with one another and form sheets; the Rb polyhedra share corners and edges with one another and form sheets; the Tl polyhedra share corners, edges and faces with one another and form chains; no two Co share an anion. All the bonds between cations and anions together form a three-dimensional network.

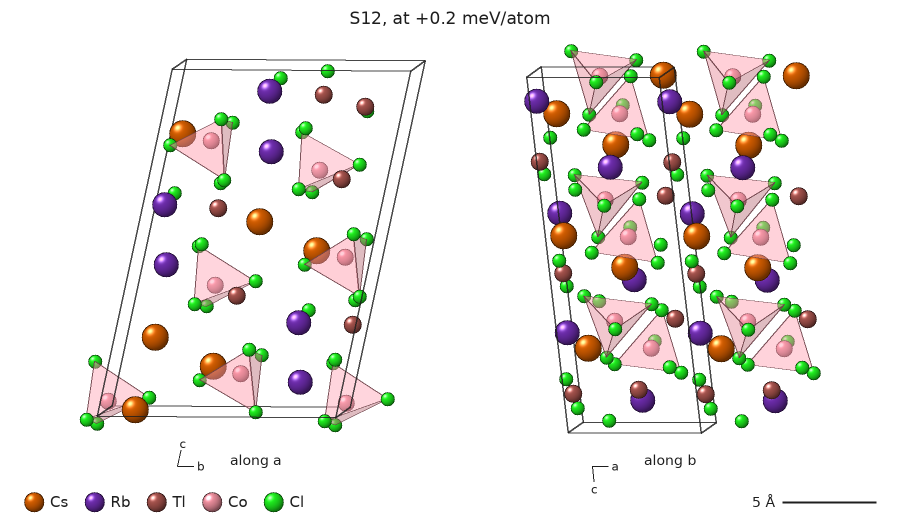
S12, at +0.2 meV/atom, seen along a (left) and along b (right), with its conventional cell outlined. Polyhedra are drawn round Co, and the bonds of Cs, Rb and Tl are left out.

S13, with 60 atoms in the cell that was calculated:
P1; a 8.711, b 12.101, c 17.115, α 86.1, β 81.9, γ 86.0
Cs 0.573 0.551 0.480
Cs 0.631 0.189 0.457
Cs 0.578 0.883 0.812
Cs 0.625 0.524 0.792
Cs 0.203 0.882 0.013
Cs 0.559 0.214 0.147
Rb 0.260 0.856 0.329
Rb 0.913 0.540 0.239
Rb 0.252 0.192 0.663
Rb 0.914 0.876 0.572
Rb 0.239 0.520 0.995
Rb 0.913 0.207 0.905
Tl 0.673 0.855 0.138
Tl 0.156 0.215 0.336
Tl 0.412 0.539 0.237
Tl 0.160 0.547 0.671
Tl 0.409 0.875 0.571
Tl 0.413 0.206 0.903
Co 0.067 0.483 0.463
Co 0.777 0.918 0.343
Co 0.066 0.815 0.796
Co 0.776 0.254 0.676
Co 0.050 0.150 0.133
Co 0.761 0.587 0.012
Cl 0.948 0.017 0.394
Cl 0.576 0.012 0.293
Cl 0.661 0.824 0.455
Cl 0.885 0.052 0.077
Cl 0.574 0.675 0.290
Cl 0.242 0.048 0.185
Cl 0.175 0.592 0.357
Cl 0.921 0.818 0.250
Cl 0.251 0.741 0.516
Cl 0.299 0.697 0.159
Cl 0.920 0.584 0.556
Cl 0.517 0.383 0.319
Cl 0.944 0.354 0.729
Cl 0.573 0.351 0.630
Cl 0.659 0.158 0.789
Cl 0.903 0.384 0.407
Cl 0.569 0.010 0.625
Cl 0.257 0.382 0.517
Cl 0.176 0.925 0.689
Cl 0.922 0.150 0.587
Cl 0.255 0.075 0.847
Cl 0.302 0.030 0.486
Cl 0.921 0.921 0.885
Cl 0.526 0.718 0.649
Cl 0.929 0.687 0.066
Cl 0.558 0.683 0.965
Cl 0.653 0.485 0.124
Cl 0.904 0.715 0.739
Cl 0.564 0.342 0.960
Cl 0.258 0.710 0.846
Cl 0.170 0.252 0.024
Cl 0.910 0.484 0.924
Cl 0.246 0.407 0.184
Cl 0.294 0.364 0.824
Cl 0.909 0.252 0.226
Cl 0.525 0.049 0.985
Cs has 9 Cl at 3.38–3.92 Å; Rb has 8 or 9 Cl at 3.26–3.75 Å; Tl has 5 or 6 Cl at 2.48–3.60 Å; Co has 4 Cl at 2.23–2.33 Å.
Volume 29.64 Å³/atom. Energy +0.2 meV/atom.
By those neighbours, the Cs polyhedra share corners, edges and faces with one another and form a three-dimensional network; the Rb polyhedra share corners and edges with one another and form sheets; the Tl polyhedra share corners with one another and form isolated groups; no two Co share an anion. All the bonds between cations and anions together form a three-dimensional network.

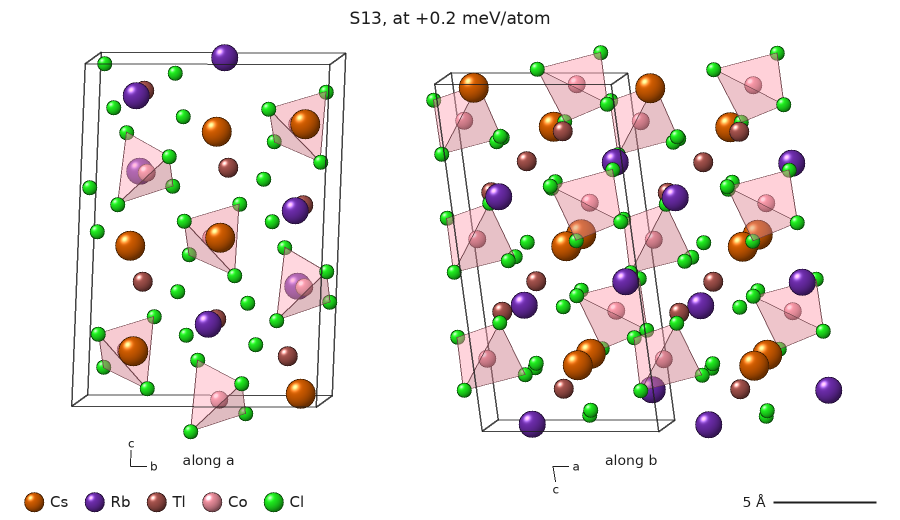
S13, at +0.2 meV/atom, seen along a (left) and along b (right), with its conventional cell outlined. Polyhedra are drawn round Co, and the bonds of Cs, Rb and Tl are left out.

S14, with 60 atoms in the cell that was calculated:
P1; a 7.204, b 13.102, c 19.612, α 75.9, β 81.3, γ 85.4
Cs 0.096 0.057 0.792
Cs 0.513 0.476 0.546
Cs 0.101 0.719 0.455
Cs 0.508 0.144 0.215
Cs 0.116 0.394 0.122
Cs 0.930 0.149 0.018
Rb 0.519 0.064 0.597
Rb 0.013 0.437 0.736
Rb 0.515 0.732 0.260
Rb 0.512 0.401 0.926
Rb 0.026 0.770 0.074
Rb 0.533 0.811 0.881
Tl 0.895 0.800 0.681
Tl 0.014 0.264 0.572
Tl 0.883 0.465 0.347
Tl 0.030 0.092 0.415
Tl 0.015 0.935 0.241
Tl 0.022 0.606 0.902
Co 0.404 0.342 0.362
Co 0.596 0.208 0.785
Co 0.432 0.001 0.026
Co 0.604 0.875 0.451
Co 0.420 0.674 0.694
Co 0.614 0.542 0.115
Cl 0.801 0.241 0.853
Cl 0.602 0.042 0.770
Cl 0.728 0.304 0.674
Cl 0.231 0.966 0.957
Cl 0.256 0.265 0.651
Cl 0.440 0.837 0.712
Cl 0.308 0.232 0.472
Cl 0.313 0.266 0.829
Cl 0.779 0.263 0.490
Cl 0.005 0.068 0.615
Cl 0.705 0.620 0.647
Cl 0.020 0.461 0.530
Cl 0.808 0.899 0.524
Cl 0.606 0.713 0.430
Cl 0.738 0.979 0.344
Cl 0.208 0.651 0.625
Cl 0.259 0.935 0.320
Cl 0.412 0.508 0.374
Cl 0.307 0.905 0.138
Cl 0.322 0.931 0.498
Cl 0.774 0.933 0.162
Cl 0.012 0.739 0.281
Cl 0.691 0.290 0.314
Cl 0.021 0.132 0.196
Cl 0.813 0.567 0.189
Cl 0.618 0.377 0.096
Cl 0.742 0.645 0.007
Cl 0.189 0.312 0.296
Cl 0.269 0.611 0.978
Cl 0.421 0.170 0.038
Cl 0.304 0.564 0.801
Cl 0.331 0.599 0.160
Cl 0.772 0.600 0.826
Cl 0.016 0.410 0.949
Cl 0.716 0.944 0.982
Cl 0.023 0.799 0.854
Cs has 8 or 9 Cl at 3.35–4.06 Å (uncounted ones from 4.10); Rb has 8 or 9 Cl at 3.25–3.97 Å (uncounted ones from 3.96); Tl has 5 to 8 Cl at 2.49–3.82 Å (uncounted ones from 3.64); Co has 4 Cl at 2.23–2.33 Å.
Volume 29.55 Å³/atom. Energy +0.2 meV/atom.
By those neighbours, the Cs polyhedra share corners, edges and faces with one another and form sheets; the Rb polyhedra share corners and edges with one another and form sheets; the Tl polyhedra share corners, edges and faces with one another and form isolated groups; no two Co share an anion. All the bonds between cations and anions together form a three-dimensional network.

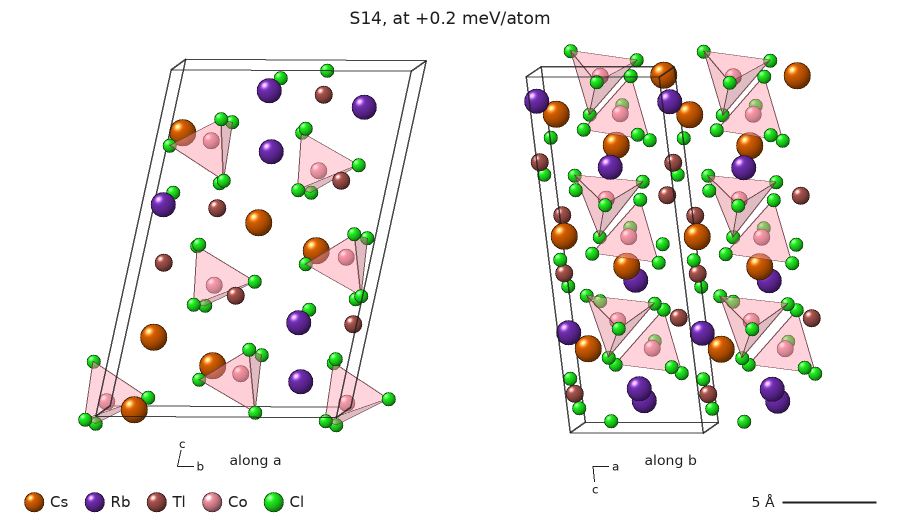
S14, at +0.2 meV/atom, seen along a (left) and along b (right), with its conventional cell outlined. Polyhedra are drawn round Co, and the bonds of Cs, Rb and Tl are left out.

S15, with 40 atoms in the cell that was calculated:
P1; a 10.474, b 11.645, c 12.130, α 115.6, β 101.5, γ 106.6
Cs 0.906 0.256 0.279
Cs 0.105 0.455 0.854
Cs 0.402 0.252 0.779
Cs 0.483 0.918 0.931
Rb 0.602 0.457 0.360
Rb 0.292 0.684 0.393
Rb 0.984 0.915 0.425
Rb 0.792 0.684 0.892
Tl 0.672 0.109 0.539
Tl 0.036 0.684 0.643
Tl 0.179 0.112 0.044
Tl 0.547 0.688 0.149
Co 0.298 0.967 0.259
Co 0.801 0.415 0.038
Co 0.794 0.961 0.750
Co 0.299 0.408 0.532
Cl 0.753 0.363 0.826
Cl 0.632 0.272 0.067
Cl 0.783 0.628 0.136
Cl 0.847 0.010 0.962
Cl 0.958 0.609 0.404
Cl 0.459 0.119 0.231
Cl 0.801 0.744 0.650
Cl 0.021 0.426 0.110
Cl 0.626 0.767 0.388
Cl 0.382 0.448 0.090
Cl 0.078 0.960 0.184
Cl 0.200 0.924 0.703
Cl 0.261 0.367 0.324
Cl 0.128 0.254 0.550
Cl 0.268 0.615 0.631
Cl 0.336 0.005 0.464
Cl 0.471 0.609 0.910
Cl 0.948 0.100 0.707
Cl 0.315 0.756 0.155
Cl 0.519 0.422 0.608
Cl 0.117 0.769 0.884
Cl 0.874 0.444 0.583
Cl 0.575 0.958 0.683
Cl 0.710 0.930 0.214
Cs has 8 or 9 Cl at 3.37–3.70 Å; Rb has 8 or 9 Cl at 3.26–3.61 Å; Tl has 6 Cl at 2.50–3.62 Å; Co has 4 Cl at 2.23–2.33 Å.
Volume 29.65 Å³/atom. Energy +0.2 meV/atom.
By those neighbours, the Cs polyhedra share corners, edges and faces with one another and form a three-dimensional network; the Rb polyhedra share corners and edges with one another and form sheets; the Tl polyhedra share corners with one another and form chains; no two Co share an anion. All the bonds between cations and anions together form a three-dimensional network.

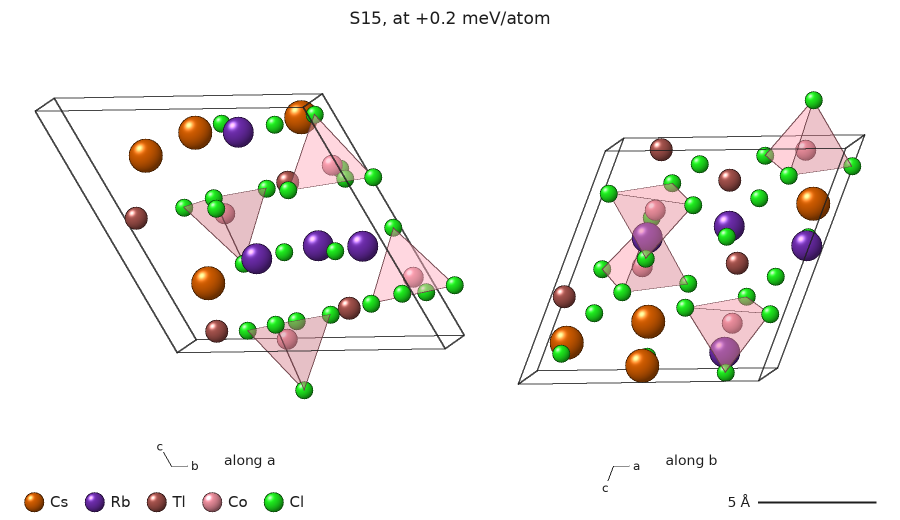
S15, at +0.2 meV/atom, seen along a (left) and along b (right), with its conventional cell outlined. Polyhedra are drawn round Co, and the bonds of Cs, Rb and Tl are left out.

S432, with 40 atoms in the cell that was calculated:
P1; a 7.178, b 7.274, c 26.675, α 82.9, β 89.7, γ 60.8
Cs 0.421 0.158 0.288
Cs 0.061 0.891 0.175
Cs 0.114 0.767 0.401
Cs 0.611 0.707 0.951
Rb 0.366 0.277 0.082
Rb 0.924 0.098 0.810
Rb 0.561 0.790 0.724
Rb 0.827 0.268 0.606
Tl 0.000 0.004 0.997
Tl 0.774 0.450 0.362
Tl 0.495 0.021 0.501
Tl 0.301 0.394 0.876
Co 0.741 0.524 0.235
Co 0.712 0.589 0.119
Co 0.198 0.453 0.717
Co 0.201 0.689 0.585
Cl 0.444 0.647 0.294
Cl 0.908 0.178 0.294
Cl 0.918 0.641 0.295
Cl 0.038 0.392 0.183
Cl 0.584 0.861 0.182
Cl 0.562 0.408 0.182
Cl 0.383 0.798 0.071
Cl 0.832 0.301 0.072
Cl 0.890 0.744 0.071
Cl 0.126 0.254 0.410
Cl 0.615 0.765 0.408
Cl 0.600 0.261 0.407
Cl 0.066 0.743 0.909
Cl 0.032 0.284 0.903
Cl 0.021 0.612 0.784
Cl 0.547 0.339 0.708
Cl 0.979 0.933 0.521
Cl 0.106 0.206 0.705
Cl 0.995 0.749 0.655
Cl 0.324 0.350 0.572
Cl 0.467 0.763 0.600
Cl 0.477 0.073 0.830
Cl 0.512 0.554 0.834
Cl 0.520 0.234 0.960
Cs has 10 or 12 Cl at 3.48–3.95 Å; Rb has 6 to 10 Cl at 3.17–3.91 Å (uncounted ones from 3.92); Tl has 6 Cl at 2.48–3.25 Å; Co has 4 or 6 Cl at 2.24–2.57 Å.
Volume 30.11 Å³/atom. Energy +5.0 meV/atom.
By those neighbours, the Cs polyhedra share corners and faces with one another and form sheets; the Rb polyhedra share corners and edges with one another and form sheets; the Tl polyhedra share corners with one another and form sheets; the Co polyhedra share corners and faces with one another and form isolated groups. All the bonds between cations and anions together form a three-dimensional network.

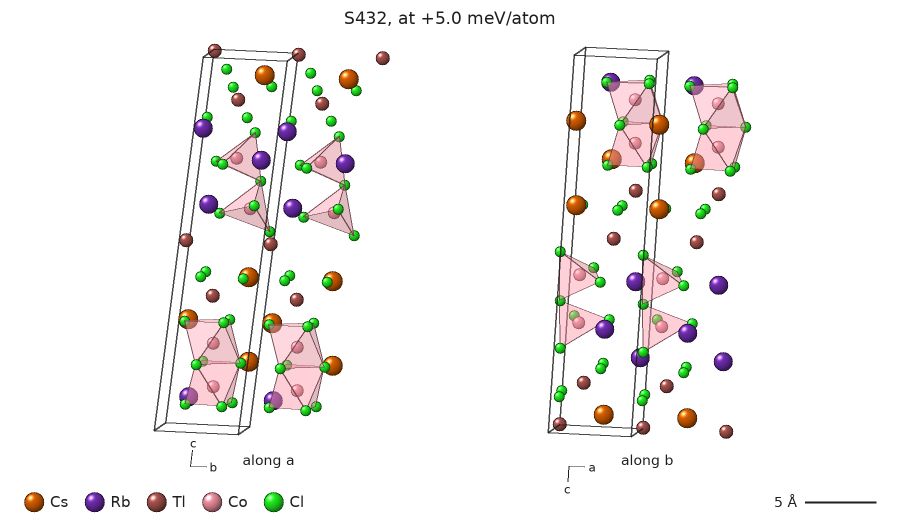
S432, at +5.0 meV/atom, seen along a (left) and along b (right), with its conventional cell outlined. Polyhedra are drawn round Co, and the bonds of Cs, Rb and Tl are left out.

S486, with 40 atoms in the cell that was calculated:
P1; a 7.191, b 7.286, c 26.416, α 83.1, β 89.6, γ 61.1
Cs 0.423 0.152 0.289
Cs 0.065 0.888 0.176
Cs 0.118 0.750 0.409
Cs 0.625 0.695 0.952
Rb 0.371 0.273 0.083
Rb 0.931 0.086 0.809
Rb 0.572 0.778 0.727
Rb 0.852 0.357 0.599
Tl 0.009 0.997 0.997
Tl 0.779 0.437 0.364
Tl 0.495 0.034 0.501
Tl 0.313 0.382 0.875
Co 0.744 0.519 0.237
Co 0.716 0.586 0.120
Co 0.209 0.440 0.714
Co 0.161 0.739 0.580
Cl 0.448 0.642 0.296
Cl 0.910 0.173 0.294
Cl 0.920 0.635 0.298
Cl 0.040 0.391 0.183
Cl 0.591 0.856 0.183
Cl 0.563 0.407 0.183
Cl 0.389 0.795 0.072
Cl 0.835 0.297 0.072
Cl 0.896 0.737 0.071
Cl 0.134 0.234 0.410
Cl 0.627 0.735 0.417
Cl 0.602 0.244 0.405
Cl 0.079 0.731 0.909
Cl 0.042 0.274 0.902
Cl 0.042 0.602 0.782
Cl 0.551 0.339 0.701
Cl 0.241 0.451 0.542
Cl 0.122 0.185 0.704
Cl 0.935 0.017 0.523
Cl 0.979 0.719 0.650
Cl 0.425 0.803 0.603
Cl 0.489 0.062 0.828
Cl 0.530 0.537 0.835
Cl 0.529 0.222 0.960
Cs has 10 to 12 Cl at 3.50–4.01 Å; Rb has 6 to 10 Cl at 3.16–3.95 Å (uncounted ones from 3.96); Tl has 6 Cl at 2.48–3.20 Å; Co has 4 or 6 Cl at 2.24–2.57 Å.
Volume 30.03 Å³/atom. Energy +5.6 meV/atom.
By those neighbours, the Cs polyhedra share corners and faces with one another and form sheets; the Rb polyhedra share corners, edges and faces with one another and form sheets; the Tl polyhedra share corners with one another and form sheets; the Co polyhedra share corners and faces with one another and form isolated groups. All the bonds between cations and anions together form a three-dimensional network.

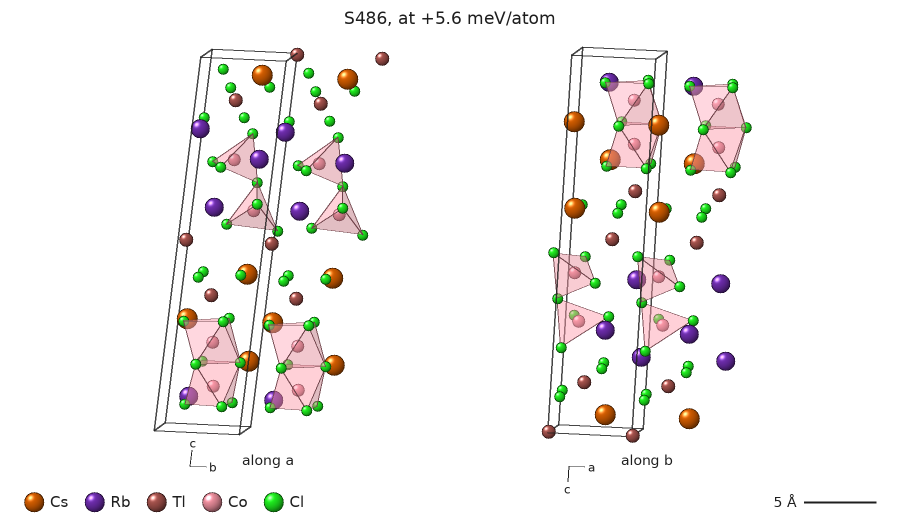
S486, at +5.6 meV/atom, seen along a (left) and along b (right), with its conventional cell outlined. Polyhedra are drawn round Co, and the bonds of Cs, Rb and Tl are left out.

S686, with 40 atoms in the cell that was calculated:
P1; a 7.202, b 7.300, c 26.445, α 82.5, β 89.5, γ 61.0
Cs 0.413 0.169 0.275
Cs 0.051 0.912 0.162
Cs 0.113 0.760 0.393
Cs 0.829 0.361 0.583
Rb 0.363 0.298 0.069
Rb 0.895 0.121 0.800
Rb 0.545 0.808 0.716
Rb 0.624 0.723 0.942
Tl 0.994 0.030 0.983
Tl 0.768 0.450 0.350
Tl 0.481 0.040 0.488
Tl 0.282 0.416 0.865
Co 0.733 0.538 0.223
Co 0.703 0.611 0.106
Co 0.180 0.472 0.703
Co 0.164 0.743 0.569
Cl 0.904 0.656 0.284
Cl 0.437 0.654 0.282
Cl 0.905 0.190 0.280
Cl 0.568 0.413 0.168
Cl 0.028 0.429 0.170
Cl 0.560 0.878 0.169
Cl 0.831 0.817 0.058
Cl 0.377 0.771 0.056
Cl 0.871 0.329 0.057
Cl 0.595 0.251 0.391
Cl 0.124 0.248 0.397
Cl 0.617 0.743 0.403
Cl 0.495 0.577 0.826
Cl 0.047 0.763 0.899
Cl 0.456 0.095 0.819
Cl 0.094 0.217 0.697
Cl 0.387 0.856 0.593
Cl 0.014 0.645 0.769
Cl 0.523 0.373 0.691
Cl 0.957 0.737 0.635
Cl 0.936 0.986 0.505
Cl 0.997 0.326 0.888
Cl 0.503 0.239 0.949
Cl 0.324 0.432 0.538
Cs has 8 to 12 Cl at 3.33–4.13 Å (uncounted ones from 4.22); Rb has 7 to 10 Cl at 3.15–3.86 Å; Tl has 6 Cl at 2.48–3.18 Å; Co has 4 or 6 Cl at 2.24–2.56 Å.
Volume 30.07 Å³/atom. Energy +7.4 meV/atom.
By those neighbours, the Cs polyhedra share corners and faces with one another and form sheets; the Rb polyhedra share corners, edges and faces with one another and form sheets; the Tl polyhedra share corners with one another and form sheets; the Co polyhedra share corners and faces with one another and form isolated groups. All the bonds between cations and anions together form a three-dimensional network.

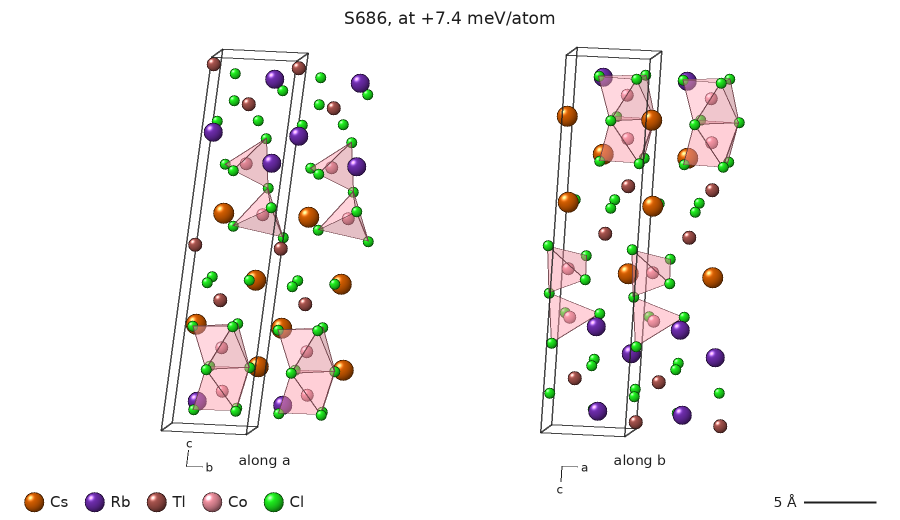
S686, at +7.4 meV/atom, seen along a (left) and along b (right), with its conventional cell outlined. Polyhedra are drawn round Co, and the bonds of Cs, Rb and Tl are left out.

S943, with 40 atoms in the cell that was calculated:
P1; a 7.234, b 12.534, c 13.710, α 94.7, β 90.6, γ 90.1
Cs 0.219 0.915 0.143
Cs 0.775 0.632 0.036
Cs 0.199 0.235 0.322
Cs 0.715 0.762 0.687
Rb 0.738 0.091 0.865
Rb 0.768 0.545 0.369
Rb 0.270 0.450 0.642
Rb 0.266 0.376 0.979
Tl 0.226 0.862 0.480
Tl 0.712 0.264 0.141
Tl 0.241 0.742 0.867
Tl 0.724 0.141 0.536
Co 0.203 0.098 0.685
Co 0.752 0.450 0.747
Co 0.241 0.545 0.264
Co 0.699 0.908 0.331
Cl 0.952 0.987 0.654
Cl 0.464 0.999 0.655
Cl 0.962 0.003 0.367
Cl 0.449 0.016 0.366
Cl 0.019 0.439 0.182
Cl 0.499 0.494 0.180
Cl 0.012 0.502 0.832
Cl 0.528 0.557 0.823
Cl 0.419 0.170 0.099
Cl 0.958 0.844 0.909
Cl 0.166 0.215 0.567
Cl 0.658 0.782 0.441
Cl 0.109 0.708 0.280
Cl 0.951 0.130 0.100
Cl 0.493 0.869 0.907
Cl 0.622 0.286 0.731
Cl 0.288 0.497 0.418
Cl 0.689 0.858 0.170
Cl 0.180 0.163 0.842
Cl 0.798 0.498 0.593
Cl 0.216 0.714 0.691
Cl 0.705 0.284 0.318
Cl 0.259 0.652 0.017
Cl 0.731 0.349 0.989
Cs has 9 or 10 Cl at 3.31–3.92 Å; Rb has 7 or 8 Cl at 3.14–3.77 Å; Tl has 4 or 7 Cl at 2.41–3.62 Å (uncounted ones from 3.13); Co has 4 Cl at 2.24–2.31 Å.
Volume 30.97 Å³/atom. Energy +9.1 meV/atom.
By those neighbours, the Cs polyhedra share corners, edges and faces with one another and form sheets; the Rb polyhedra share corners and edges with one another and form sheets; the Tl polyhedra share corners and edges with one another and form chains; no two Co share an anion. All the bonds between cations and anions together form a three-dimensional network.

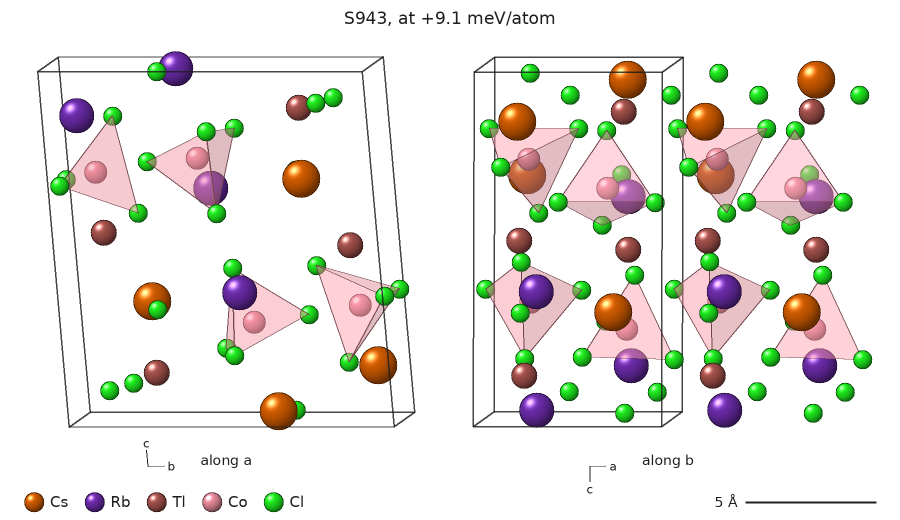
S943, at +9.1 meV/atom, seen along a (left) and along b (right), with its conventional cell outlined. Polyhedra are drawn round Co, and the bonds of Cs, Rb and Tl are left out.

The lowest state's formation energy from the elements is -1.459 eV per atom. It lies at +27.4 meV/atom against the lowest mixture of the competing phases that were tried. At 0 K in this potential, CsRbTlCoCl6 is unstable against decomposition into CsCoCl3, Tl2Cl3 and Rb3TlCl6. In this potential, at 100 and 200 K CsRbTlCoCl6 is unstable, and would split into CsCoCl3, Rb3TlCl6 and Tl2Cl3; at 300 and 450 K it is unstable, and would split into Cs3Tl2Cl9, CsCoCl3, Rb2CoCl4 and Tl2Cl3; at 600 K it is unstable, and would split into Cs3Tl2Cl9, CsCoCl3, Rb2CoCl4, RbCoCl3 and Tl3CoCl5; at 750 K it is unstable, and would split into Cs3Tl2Cl9, CsCoCl3, Rb2CoCl4 and Tl2CoCl4; at 900 K it is unstable, and would split into Cs2CoCl4, CsTlCl3, Rb2CoCl4, Tl3CoCl5 and TlCl3 gas.
